# Absorption with the atoms in motion: TiBe2Se3O10, polymorph S1

The nominal charges in TiBe2Se3O10 are Ti +4, Be +2, Se +4 and O -2.

## Absorption with the atoms in motion, of TiBe2Se3O10 in polymorph S1

Structure: S1 (P1), 16 atoms

Displacing a supercell's atoms lets light drive transitions that the static crystal forbids, by momentum or by symmetry, and it shifts and smears the allowed ones. So the independent-particle spectrum of the main supercell of 96 atoms, from the calculation of the gap against temperature, is compared at rest and as displaced for 300 K. Each is VASP's, in r²SCAN+rVV10 at the held density, on a 3×3×2 mesh of 9 distinct wave vectors, with Gaussians of 0.1 eV. It is used up to 7.86 eV, within which the empty bands cover every transition. The density comes from one wave vector and the mesh need not have the crystal's symmetry, so directions that should be alike can differ a little.

### At rest

The least gap on the mesh is 3.8628 eV. VASP printed these diagonal components:

```
  frequency dependent IMAGINARY DIELECTRIC FUNCTION (independent particle, no local field effects) density-density
     E(ev)      X         Y         Z
    3.000000    0.000000    0.000000    0.000000
    3.100000    0.000000    0.000000    0.000000
    3.200000    0.000000    0.000000    0.000000
    3.300000    0.000000    0.000000    0.000000
    3.400000    0.000000    0.000000    0.000000
    3.500000    0.000000    0.000000    0.000000
    3.600000    0.000030    0.000004    0.000025
    3.700000    0.003343    0.000480    0.003059
    3.800000    0.059885    0.010147    0.058247
    3.900000    0.250028    0.047698    0.236833
    4.000000    0.612352    0.103963    0.441549
    4.100000    1.205360    0.168270    0.520853
    4.200000    1.329237    0.276641    0.371628
    4.300000    1.364327    0.503689    0.529840
    4.400000    1.716363    0.955215    1.090685
    4.500000    1.971315    1.664477    1.541753
    4.600000    1.816912    2.171077    1.843629
    4.700000    1.599433    2.532599    2.764914
    4.800000    1.341358    2.673021    3.250883
    4.900000    1.259976    2.146072    2.927308
    5.000000    1.561775    2.549507    2.999995
    5.100000    1.953873    2.886995    3.094513
    5.200000    2.344823    3.100139    2.904248
    5.300000    2.611097    3.649282    3.014359
    5.400000    2.491190    3.502370    3.217804
    5.500000    2.687295    3.792234    3.516184
    5.600000    2.986925    3.908692    3.435071
    5.700000    3.219284    3.338057    3.152926
    5.800000    3.671414    3.118908    3.059852
    5.900000    3.472982    3.399796    3.146220
    6.000000    3.371747    3.663532    3.317874
    6.100000    3.707988    3.888323    3.664453
    6.200000    3.712320    3.728876    3.811436
    6.300000    3.677466    3.365034    3.419402
    6.400000    4.210198    3.585669    3.557052
    6.500000    4.683372    3.701064    3.843475
    6.600000    4.778913    3.709158    3.886640
    6.700000    4.526794    3.842068    4.000880
    6.800000    4.038010    3.771059    4.238130
    6.900000    3.992759    3.861582    4.183303
    7.000000    3.836450    3.619985    4.191252
    7.100000    3.622257    3.449881    4.304656
    7.200000    3.809082    3.521145    4.031977
    7.300000    3.846535    3.560733    3.998865
    7.400000    3.761773    3.626054    4.135020
    7.500000    3.762531    3.757236    4.041140
    7.600000    3.590386    3.659532    3.674917
    7.700000    3.548960    3.360953    3.329697
    7.800000    3.501660    3.119707    3.013175
```

### At 300 K, pattern 1, forward

The least gap on the mesh is 3.4490 eV. VASP printed these diagonal components:

```
  frequency dependent IMAGINARY DIELECTRIC FUNCTION (independent particle, no local field effects) density-density
     E(ev)      X         Y         Z
    3.000000    0.000000    0.000000    0.000000
    3.100000    0.000000    0.000000    0.000000
    3.200000    0.000009    0.000006    0.000004
    3.300000    0.000833    0.000509    0.000434
    3.400000    0.013076    0.007938    0.009801
    3.500000    0.079661    0.031865    0.069785
    3.600000    0.282852    0.064865    0.178076
    3.700000    0.397238    0.112061    0.251322
    3.800000    0.604112    0.207151    0.334961
    3.900000    0.976602    0.355650    0.454146
    4.000000    0.812572    0.434702    0.533616
    4.100000    0.861834    0.526819    0.719417
    4.200000    1.159521    0.778546    1.094341
    4.300000    1.358916    1.074021    1.501266
    4.400000    1.712716    1.617031    1.897005
    4.500000    1.940757    2.034353    2.146773
    4.600000    1.907640    2.122694    2.211607
    4.700000    2.010477    2.105459    2.338961
    4.800000    2.075136    2.115199    2.407318
    4.900000    1.977057    2.157203    2.443847
    5.000000    1.985201    2.368308    2.815062
    5.100000    2.161105    2.777370    3.228346
    5.200000    2.512155    3.411515    3.500866
    5.300000    2.724001    3.617547    3.674227
    5.400000    2.765622    3.623305    3.650876
    5.500000    2.741719    3.401038    3.539547
    5.600000    2.846301    3.224611    3.428408
    5.700000    3.147635    3.145870    3.327451
    5.800000    3.343348    3.207079    3.358757
    5.900000    3.487369    3.304418    3.413613
    6.000000    3.595359    3.340934    3.303688
    6.100000    3.553202    3.294062    3.322669
    6.200000    3.521403    3.360437    3.440127
    6.300000    3.514000    3.365527    3.563478
    6.400000    3.570431    3.267437    3.666759
    6.500000    3.801406    3.403566    3.759190
    6.600000    3.986656    3.601174    3.925186
    6.700000    4.004798    3.714884    3.889694
    6.800000    4.100840    3.631995    3.842332
    6.900000    4.156459    3.519851    3.808637
    7.000000    4.130777    3.651954    3.909484
    7.100000    4.016966    3.665625    3.899528
    7.200000    3.848525    3.494678    3.801748
    7.300000    3.785986    3.391478    3.857172
    7.400000    3.754209    3.455868    3.917066
    7.500000    3.738979    3.486314    3.806475
    7.600000    3.656416    3.435512    3.569988
    7.700000    3.618697    3.334018    3.382603
    7.800000    3.595969    3.243242    3.320863
```

### At 300 K, pattern 1, reversed

The least gap on the mesh is 3.4072 eV. VASP printed these diagonal components:

```
  frequency dependent IMAGINARY DIELECTRIC FUNCTION (independent particle, no local field effects) density-density
     E(ev)      X         Y         Z
    3.000000    0.000000    0.000000    0.000000
    3.100000    0.000000    0.000000    0.000001
    3.200000    0.000125    0.000088    0.000186
    3.300000    0.004902    0.002600    0.005688
    3.400000    0.033817    0.011837    0.027111
    3.500000    0.103633    0.017885    0.035819
    3.600000    0.215970    0.040755    0.071052
    3.700000    0.309209    0.106223    0.210751
    3.800000    0.588708    0.189869    0.397968
    3.900000    0.868426    0.266617    0.530017
    4.000000    1.084309    0.381383    0.589307
    4.100000    1.209727    0.581302    0.727895
    4.200000    1.178456    0.987352    1.102896
    4.300000    1.297474    1.299499    1.557932
    4.400000    1.429683    1.429279    1.751391
    4.500000    1.487492    1.918105    2.030824
    4.600000    1.660589    2.691130    2.512656
    4.700000    1.847098    3.204759    2.814396
    4.800000    1.965101    3.451598    2.920910
    4.900000    2.152123    3.575058    3.099450
    5.000000    2.474257    3.691529    3.227194
    5.100000    2.676654    3.642546    3.335753
    5.200000    2.693367    3.439193    3.279523
    5.300000    2.804862    3.466542    3.351653
    5.400000    3.115362    3.720843    3.504275
    5.500000    3.383881    3.884040    3.659973
    5.600000    3.545570    3.922333    3.797503
    5.700000    3.606249    3.893183    3.808923
    5.800000    3.718475    3.906585    3.769068
    5.900000    3.904428    3.899564    3.800964
    6.000000    3.972626    3.897399    3.747614
    6.100000    4.126043    3.967476    3.796685
    6.200000    4.213937    3.981182    3.889773
    6.300000    4.217501    4.010243    3.929085
    6.400000    4.301360    4.016375    4.042978
    6.500000    4.299055    3.972951    3.992791
    6.600000    4.176258    3.828806    3.816948
    6.700000    4.137642    3.684481    3.881667
    6.800000    4.213760    3.662946    3.878958
    6.900000    4.331139    3.799352    3.906195
    7.000000    4.251597    3.804737    3.882701
    7.100000    4.093634    3.740060    3.879173
    7.200000    4.087303    3.731453    3.879123
    7.300000    3.910966    3.770207    3.769732
    7.400000    3.755690    3.814149    3.668882
    7.500000    3.673755    3.735565    3.602299
    7.600000    3.598875    3.701806    3.450409
    7.700000    3.622275    3.577684    3.275306
    7.800000    3.554546    3.476795    3.131378
```

### At 300 K, pattern 2, forward

The least gap on the mesh is 3.4162 eV. VASP printed these diagonal components:

```
  frequency dependent IMAGINARY DIELECTRIC FUNCTION (independent particle, no local field effects) density-density
     E(ev)      X         Y         Z
    3.000000    0.000000    0.000000    0.000000
    3.100000    0.000000    0.000000    0.000000
    3.200000    0.000019    0.000014    0.000044
    3.300000    0.000702    0.000514    0.001641
    3.400000    0.006122    0.004014    0.011950
    3.500000    0.042562    0.012735    0.039763
    3.600000    0.194342    0.030472    0.120131
    3.700000    0.319013    0.100024    0.248281
    3.800000    0.416509    0.222018    0.324529
    3.900000    0.668546    0.384028    0.432619
    4.000000    1.288606    0.726870    0.735008
    4.100000    1.789306    1.059274    1.184148
    4.200000    1.656916    1.188863    1.410674
    4.300000    1.637345    1.670227    1.616734
    4.400000    1.830297    2.435117    2.109852
    4.500000    2.171410    2.638550    2.539008
    4.600000    2.151611    2.614382    2.772954
    4.700000    1.922068    2.758959    2.938996
    4.800000    1.863222    2.704092    2.852793
    4.900000    1.974757    2.643535    2.770284
    5.000000    2.065686    2.655313    2.884909
    5.100000    2.087213    2.709664    2.874137
    5.200000    2.323901    2.875004    2.990652
    5.300000    2.717613    2.918829    3.166234
    5.400000    3.168984    2.887346    3.256673
    5.500000    3.430481    2.943557    3.244327
    5.600000    3.539920    3.174040    3.277334
    5.700000    3.740524    3.467195    3.269864
    5.800000    3.836485    3.541852    3.459196
    5.900000    3.824011    3.651809    3.653549
    6.000000    3.840732    3.557694    3.819383
    6.100000    3.760252    3.517504    4.049006
    6.200000    3.775415    3.653610    4.165414
    6.300000    3.897817    3.626592    4.050447
    6.400000    3.935382    3.540375    3.934274
    6.500000    3.934595    3.602588    4.055580
    6.600000    3.924965    3.687896    4.098158
    6.700000    4.004599    3.774036    4.120006
    6.800000    4.104165    3.710473    4.073876
    6.900000    4.086037    3.647514    3.954131
    7.000000    3.982796    3.706131    3.990619
    7.100000    3.917105    3.789340    4.026292
    7.200000    3.949578    3.881134    3.904709
    7.300000    3.953652    3.956644    3.922359
    7.400000    3.711201    3.870826    3.748002
    7.500000    3.524894    3.639686    3.458787
    7.600000    3.461943    3.384918    3.202286
    7.700000    3.488325    3.255092    3.012640
    7.800000    3.559153    3.149816    2.971110
```

### At 300 K, pattern 2, reversed

The least gap on the mesh is 3.4698 eV. VASP printed these diagonal components:

```
  frequency dependent IMAGINARY DIELECTRIC FUNCTION (independent particle, no local field effects) density-density
     E(ev)      X         Y         Z
    3.000000    0.000000    0.000000    0.000000
    3.100000    0.000000    0.000000    0.000000
    3.200000    0.000007    0.000019    0.000006
    3.300000    0.000738    0.002012    0.000610
    3.400000    0.011374    0.035067    0.010143
    3.500000    0.036345    0.130266    0.045789
    3.600000    0.053392    0.144823    0.131016
    3.700000    0.104335    0.111288    0.229414
    3.800000    0.257203    0.156522    0.312809
    3.900000    0.565939    0.436390    0.480594
    4.000000    0.773668    0.850618    0.572720
    4.100000    0.967737    0.941509    0.657385
    4.200000    1.348099    1.076286    0.805238
    4.300000    1.590661    1.264557    1.005209
    4.400000    1.632481    1.514229    1.411306
    4.500000    1.483372    1.813607    1.961352
    4.600000    1.371034    2.037775    2.156119
    4.700000    1.577587    2.270253    2.279366
    4.800000    1.847679    2.311403    2.571391
    4.900000    2.183933    2.384355    2.740000
    5.000000    2.498523    2.690033    2.713806
    5.100000    2.547447    3.056392    2.766171
    5.200000    2.456173    3.249321    2.841667
    5.300000    2.539979    3.257968    2.887358
    5.400000    2.786599    3.368669    3.086723
    5.500000    2.904761    3.476240    3.269402
    5.600000    3.033457    3.574796    3.294271
    5.700000    3.065965    3.695048    3.305451
    5.800000    3.127730    3.792986    3.330914
    5.900000    3.235173    3.686343    3.264198
    6.000000    3.507063    3.667211    3.414182
    6.100000    3.802396    3.729605    3.556868
    6.200000    4.004333    3.671907    3.675488
    6.300000    4.101094    3.633710    3.795541
    6.400000    4.089351    3.645826    3.839981
    6.500000    4.053737    3.730777    3.805508
    6.600000    4.047178    3.789789    3.787009
    6.700000    4.090993    3.878529    3.914111
    6.800000    4.262152    3.904178    4.134961
    6.900000    4.333122    3.869434    4.324282
    7.000000    4.167970    3.789105    4.433015
    7.100000    4.032706    3.682357    4.403049
    7.200000    3.894135    3.572669    4.258406
    7.300000    3.796110    3.603331    4.086783
    7.400000    3.727818    3.670733    3.918348
    7.500000    3.715013    3.701952    3.644312
    7.600000    3.697790    3.524491    3.414734
    7.700000    3.668833    3.286604    3.297061
    7.800000    3.508115    3.236682    3.163030
```

### The onset and the weight

VASP's data file has the same curves more finely. Averaged over the three directions, over steps of 0.02 eV, and over each pair of arrangements, they are:

```
E (eV), at rest, pattern 1, pattern 2
3.20 0.0000 0.0001 0.0000
3.22 0.0000 0.0002 0.0000
3.24 0.0000 0.0004 0.0001
3.26 0.0000 0.0008 0.0003
3.28 0.0000 0.0014 0.0005
3.30 0.0000 0.0025 0.0010
3.32 0.0000 0.0042 0.0020
3.34 0.0000 0.0065 0.0034
3.36 0.0000 0.0094 0.0057
3.38 0.0000 0.0131 0.0089
3.40 0.0000 0.0173 0.0132
3.42 0.0000 0.0223 0.0187
3.44 0.0000 0.0282 0.0254
3.46 0.0000 0.0355 0.0331
3.48 0.0000 0.0448 0.0418
3.50 0.0000 0.0566 0.0513
3.52 0.0000 0.0711 0.0616
3.54 0.0000 0.0878 0.0729
3.56 0.0000 0.1060 0.0852
3.58 0.0000 0.1244 0.0984
3.60 0.0000 0.1422 0.1124
3.62 0.0001 0.1590 0.1269
3.64 0.0002 0.1752 0.1416
3.66 0.0005 0.1919 0.1562
3.68 0.0011 0.2102 0.1708
3.70 0.0024 0.2313 0.1854
3.72 0.0048 0.2558 0.2007
3.74 0.0093 0.2837 0.2171
3.76 0.0166 0.3151 0.2355
3.78 0.0276 0.3497 0.2567
3.80 0.0430 0.3873 0.2819
3.82 0.0632 0.4272 0.3121
3.84 0.0876 0.4683 0.3482
3.86 0.1155 0.5083 0.3907
3.88 0.1460 0.5446 0.4398
3.90 0.1783 0.5747 0.4950
3.92 0.2125 0.5974 0.5554
3.94 0.2493 0.6128 0.6199
3.96 0.2900 0.6229 0.6873
3.98 0.3356 0.6307 0.7560
4.00 0.3862 0.6396 0.8244
4.02 0.4408 0.6525 0.8906
4.04 0.4965 0.6714 0.9525
4.06 0.5495 0.6974 1.0085
4.08 0.5954 0.7309 1.0575
4.10 0.6307 0.7716 1.0995
4.12 0.6535 0.8189 1.1352
4.14 0.6643 0.8718 1.1660
4.16 0.6658 0.9289 1.1937
4.18 0.6624 0.9889 1.2203
4.20 0.6595 1.0502 1.2479
4.22 0.6624 1.1115 1.2783
4.24 0.6756 1.1719 1.3138
4.26 0.7022 1.2314 1.3561
4.28 0.7436 1.2900 1.4063
4.30 0.8002 1.3482 1.4646
4.32 0.8707 1.4065 1.5301
4.34 0.9537 1.4649 1.6010
4.36 1.0468 1.5235 1.6748
4.38 1.1479 1.5818 1.7492
4.40 1.2542 1.6395 1.8220
4.42 1.3623 1.6967 1.8914
4.44 1.4679 1.7537 1.9558
4.46 1.5662 1.8109 2.0131
4.48 1.6527 1.8686 2.0618
4.50 1.7249 1.9264 2.1006
4.52 1.7826 1.9834 2.1293
4.54 1.8284 2.0384 2.1491
4.56 1.8668 2.0904 2.1626
4.58 1.9036 2.1388 2.1731
4.60 1.9444 2.1842 2.1842
4.62 1.9941 2.2276 2.1986
4.64 2.0556 2.2698 2.2175
4.66 2.1295 2.3110 2.2407
4.68 2.2128 2.3504 2.2661
4.70 2.2985 2.3866 2.2910
4.72 2.3764 2.4177 2.3127
4.74 2.4349 2.4429 2.3296
4.76 2.4640 2.4624 2.3417
4.78 2.4585 2.4772 2.3505
4.80 2.4202 2.4892 2.3585
4.82 2.3568 2.5003 2.3683
4.84 2.2809 2.5125 2.3817
4.86 2.2067 2.5270 2.3999
4.88 2.1474 2.5451 2.4228
4.90 2.1131 2.5678 2.4496
4.92 2.1098 2.5961 2.4788
4.94 2.1391 2.6303 2.5085
4.96 2.1978 2.6700 2.5369
4.98 2.2784 2.7140 2.5625
5.00 2.3704 2.7603 2.5845
5.02 2.4611 2.8066 2.6032
5.04 2.5391 2.8511 2.6198
5.06 2.5962 2.8931 2.6360
5.08 2.6300 2.9326 2.6536
5.10 2.6445 2.9702 2.6737
5.12 2.6493 3.0067 2.6961
5.14 2.6566 3.0422 2.7200
5.16 2.6779 3.0765 2.7441
5.18 2.7202 3.1090 2.7673
5.20 2.7840 3.1393 2.7894
5.22 2.8627 3.1674 2.8110
5.24 2.9445 3.1939 2.8331
5.26 3.0159 3.2199 2.8572
5.28 3.0660 3.2461 2.8843
5.30 3.0901 3.2732 2.9149
5.32 3.0906 3.3008 2.9488
5.34 3.0769 3.3282 2.9850
5.36 3.0617 3.3541 3.0221
5.38 3.0574 3.3772 3.0584
5.40 3.0718 3.3964 3.0923
5.42 3.1065 3.4112 3.1226
5.44 3.1574 3.4215 3.1490
5.46 3.2167 3.4281 3.1718
5.48 3.2767 3.4322 3.1922
5.50 3.3314 3.4350 3.2115
5.52 3.3777 3.4380 3.2309
5.54 3.4140 3.4420 3.2511
5.56 3.4387 3.4474 3.2722
5.58 3.4491 3.4538 3.2939
5.60 3.4424 3.4608 3.3156
5.62 3.4175 3.4675 3.3371
5.64 3.3768 3.4734 3.3583
5.66 3.3269 3.4785 3.3798
5.68 3.2773 3.4832 3.4017
5.70 3.2379 3.4883 3.4240
5.72 3.2157 3.4950 3.4462
5.74 3.2134 3.5041 3.4672
5.76 3.2284 3.5165 3.4861
5.78 3.2543 3.5322 3.5020
5.80 3.2831 3.5507 3.5147
5.82 3.3081 3.5708 3.5242
5.84 3.3252 3.5908 3.5315
5.86 3.3341 3.6091 3.5378
5.88 3.3375 3.6240 3.5445
5.90 3.3399 3.6348 3.5527
5.92 3.3456 3.6411 3.5634
5.94 3.3583 3.6438 3.5772
5.96 3.3798 3.6439 3.5940
5.98 3.4110 3.6431 3.6134
6.00 3.4516 3.6431 3.6344
6.02 3.5010 3.6448 3.6562
6.04 3.5583 3.6492 3.6778
6.06 3.6219 3.6562 3.6983
6.08 3.6886 3.6656 3.7176
6.10 3.7529 3.6768 3.7359
6.12 3.8066 3.6890 3.7536
6.14 3.8394 3.7015 3.7713
6.16 3.8424 3.7136 3.7893
6.18 3.8113 3.7247 3.8073
6.20 3.7497 3.7344 3.8242
6.22 3.6696 3.7426 3.8387
6.24 3.5885 3.7496 3.8493
6.26 3.5242 3.7556 3.8548
6.28 3.4896 3.7611 3.8550
6.30 3.4892 3.7667 3.8507
6.32 3.5197 3.7729 3.8438
6.34 3.5725 3.7802 3.8367
6.36 3.6384 3.7890 3.8314
6.38 3.7104 3.7994 3.8294
6.40 3.7843 3.8109 3.8311
6.42 3.8574 3.8234 3.8357
6.44 3.9270 3.8363 3.8423
6.46 3.9890 3.8489 3.8498
6.48 4.0393 3.8608 3.8571
6.50 4.0751 3.8714 3.8637
6.52 4.0966 3.8799 3.8694
6.54 4.1073 3.8858 3.8742
6.56 4.1127 3.8891 3.8784
6.58 4.1177 3.8899 3.8831
6.60 4.1250 3.8891 3.8894
6.62 4.1342 3.8876 3.8984
6.64 4.1420 3.8862 3.9108
6.66 4.1444 3.8855 3.9265
6.68 4.1382 3.8853 3.9446
6.70 4.1228 3.8855 3.9637
6.72 4.0999 3.8858 3.9821
6.74 4.0737 3.8860 3.9988
6.76 4.0488 3.8862 4.0127
6.78 4.0289 3.8869 4.0236
6.80 4.0162 3.8886 4.0315
6.82 4.0105 3.8918 4.0365
6.84 4.0102 3.8967 4.0390
6.86 4.0126 3.9034 4.0395
6.88 4.0144 3.9115 4.0383
6.90 4.0121 3.9203 4.0357
6.92 4.0021 3.9287 4.0318
6.94 3.9826 3.9357 4.0270
6.96 3.9539 3.9401 4.0217
6.98 3.9189 3.9411 4.0164
7.00 3.8829 3.9383 4.0116
7.02 3.8509 3.9319 4.0072
7.04 3.8263 3.9224 4.0024
7.06 3.8098 3.9104 3.9960
7.08 3.7994 3.8969 3.9870
7.10 3.7924 3.8825 3.9750
7.12 3.7868 3.8678 3.9604
7.14 3.7825 3.8530 3.9448
7.16 3.7805 3.8381 3.9303
7.18 3.7822 3.8228 3.9185
7.20 3.7875 3.8071 3.9103
7.22 3.7951 3.7915 3.9055
7.24 3.8022 3.7767 3.9027
7.26 3.8061 3.7641 3.8999
7.28 3.8057 3.7543 3.8950
7.30 3.8020 3.7478 3.8862
7.32 3.7978 3.7437 3.8724
7.34 3.7972 3.7408 3.8535
7.36 3.8037 3.7378 3.8302
7.38 3.8189 3.7336 3.8035
7.40 3.8411 3.7275 3.7744
7.42 3.8652 3.7197 3.7439
7.44 3.8840 3.7104 3.7124
7.46 3.8904 3.6998 3.6802
7.48 3.8800 3.6877 3.6474
7.50 3.8528 3.6737 3.6141
7.52 3.8130 3.6572 3.5802
7.54 3.7672 3.6379 3.5461
7.56 3.7217 3.6160 3.5122
7.58 3.6799 3.5926 3.4792
7.60 3.6417 3.5689 3.4478
7.62 3.6042 3.5459 3.4190
7.64 3.5638 3.5243 3.3932
7.66 3.5180 3.5044 3.3707
7.68 3.4671 3.4859 3.3514
7.70 3.4133 3.4685 3.3349
7.72 3.3603 3.4516 3.3203
7.74 3.3120 3.4349 3.3068
7.76 3.2709 3.4184 3.2934
7.78 3.2379 3.4024 3.2794
7.80 3.2118 3.3872 3.2646
7.82 3.1898 3.3735 3.2494
7.84 3.1684 3.3615 3.2342
```

Each is summed from zero, a row standing for 0.01 eV on either side, and the table gives the photon energy by which the area reaches each value. Areas are used since the mesh leaves spikes in the curve itself.

| Area under ε₂ from zero (eV) | Reached at rest by (eV) | At 300 K, pattern 1 (eV) | At 300 K, pattern 2 (eV) | Shift (meV) |
| --- | --- | --- | --- | --- |
| 0.01 | 3.888 | 3.568 | 3.585 | −311 ± 8 |
| 0.03 | 3.973 | 3.689 | 3.718 | −269 ± 14 |
| 0.1 | 4.114 | 3.880 | 3.925 | −212 ± 22 |
| 0.3 | 4.376 | 4.168 | 4.144 | −220 ± 12 |
| 1 | 4.753 | 4.606 | 4.564 | −168 ± 21 |
| 3 | 5.498 | 5.333 | 5.352 | −155 ± 10 |

The area in each window, in eV, shows how the motion changes the absorption there.

| Window (eV) | At rest | At 300 K |
| --- | --- | --- |
| 3.0 to 3.5 | 0.0000 | 0.0039 ± 0.0004 |
| 3.5 to 4.0 | 0.0395 | 0.1587 ± 0.0098 |
| 4.0 to 4.5 | 0.4396 | 0.6592 ± 0.0519 |
| 4.5 to 5.0 | 1.0810 | 1.1803 ± 0.0172 |
| 5.0 to 5.5 | 1.4461 | 1.5132 ± 0.0763 |
| 5.5 to 6.0 | 1.6697 | 1.7451 ± 0.0223 |
| 6.0 to 6.5 | 1.8547 | 1.8870 ± 0.0128 |
| 6.5 to 7.0 | 2.0281 | 1.9678 ± 0.0184 |
| 7.0 to 7.5 | 1.9091 | 1.9173 ± 0.0198 |

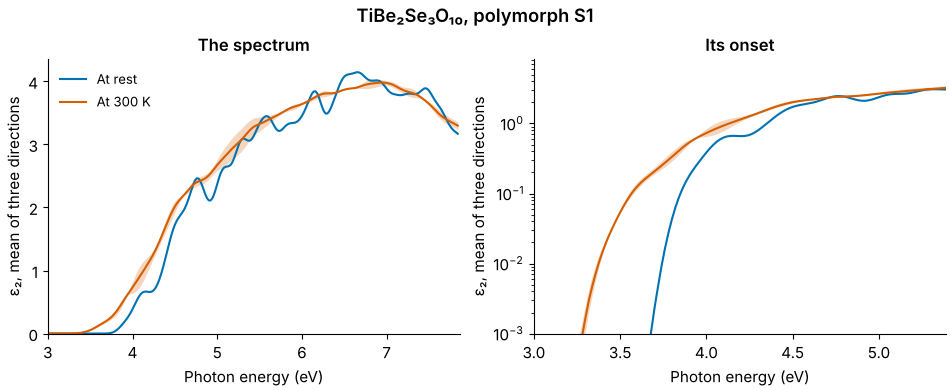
The imaginary part of the permittivity in a supercell of 96 atoms, at rest and displaced as at 300 K, on a linear and a logarithmic scale. The shading spans the two pairs of arrangements. Both curves have the same Gaussian smearing of 0.1 eV.

### Limits

The mesh's least gap at rest is 3.86 eV, against 3.84 eV at the wave vectors where the gap's shift is followed. A mesh this coarse can leave false peaks in either curve, and no finer one was tried.

The smallest areas can follow the smearing's tail and each arrangement's outermost levels, whose least gaps on the mesh are 3.45, 3.41, 3.42 and 3.47 eV. Those depend on the supercell's size, so these shifts aren't the gap's.

Electrons and holes don't interact, the gap is that of r²SCAN+rVV10, and spin–orbit coupling, thermal expansion and polar waves longer than the supercell are left out.

The bars are half the difference between two pairs of arrangements, and at least one in the last digit. They cover sampling alone, and two pairs can agree by chance.

The displacements are those of PET-MAD's harmonic phonons, and DFT's restoring work on them is 1.03 times the harmonic one.

### Wall time and hardware

VASP, r²SCAN+rVV10, self-consistent density and optical spectrum of a supercell of 96 atoms: 39 min of wall time in one run, on 60 virtual x86-64 CPUs of shared hosts, with one rank on each or on every other one
VASP, r²SCAN+rVV10, self-consistent density and optical spectrum of a supercell of 96 atoms: a median of 43 min of wall time each (33 to 61 over 4 runs, to the nearest minute), on 16 virtual x86-64 CPUs of shared hosts
